# Inelastic neutron scattering: ScTl8FeBr12Cl2, polymorph F2

The nominal charges in ScTl8FeBr12Cl2 are Sc +3, Tl +1, Fe +3, Br -1 and Cl -1.

The phonons here are calculated in the learned interatomic potential that was used for the structure search.

A neutron that creates a phonon loses that phonon's energy, so the scattering at each momentum transfer Q maps the spectrum. For one mode of angular frequency ω and eigenvector e, the strength is |Σ b·exp(−Q·U·Q/2)·(Q·e)/√m|²·(n + 1)·ħ/(2ω). Σ runs over the primitive cell's N atoms, b is the natural element's coherent scattering length in pymatgen's table, U the atom's mean square displacement, m its mass and n the mode's occupation. The dynamical matrix is taken at Q with the atoms' positions in its phases, so e already holds the phase factor through which the atoms interfere. S(Q, E) is the sum of the strengths in an energy bin, averaged over the directions of Q, and divided by N and by the bin's width. Modes under 0.1 THz are left out.

Polymorph F2 is an ensemble of orderings. This covers ordering F2-121 (P1, 48 atoms), ordering F2-1 (P-1, 48 atoms) and ordering F2-580 (P1, 48 atoms), which stand for 51%, 39% and 9% of its weight at 300 K, each for itself and for any uncalculated orderings that are assigned to it.

## Ordering F2-121

The phonons are the learned potential's, from a supercell of 288 atoms. In each of 40 shells of Q, 0.25 1/Å thick, 100 vectors were drawn at random. The table gives S(Q, E) in thousandths of fm² per meV and atom, averaged over ranges of Q in 1/Å. Empty rows are skipped. Below the optical modes the scattering comes from few of the vectors, and is the least sure. Warming fills the low modes, but its thermal factor also weakens every one-phonon line, so the warm spectrum can lie under the cold one at high energies.

| Energy (meV) | 20 K, Q 0 to 2 | 20 K, Q 2 to 4 | 20 K, Q 4 to 6 | 20 K, Q 6 to 8 | 20 K, Q 8 to 10 | 300 K, Q 2 to 10 |
| --- | --- | --- | --- | --- | --- | --- |
| 0.0 to 1.0 | 2.7 | 43.3 | 133.0 | 257.7 | 408.3 | 658.9 |
| 1.0 to 2.0 | 10.9 | 148.7 | 401.4 | 792.7 | 1209.5 | 1494.2 |
| 2.0 to 3.1 | 21.9 | 229.4 | 598.7 | 1069.1 | 1497.9 | 1452.9 |
| 3.1 to 4.1 | 22.9 | 218.1 | 551.0 | 960.6 | 1497.3 | 1223.5 |
| 4.1 to 5.1 | 20.9 | 191.3 | 469.0 | 875.0 | 1249.4 | 984.6 |
| 5.1 to 6.1 | 13.6 | 107.9 | 278.1 | 494.7 | 703.3 | 505.1 |
| 6.1 to 7.1 | 22.7 | 159.3 | 401.1 | 704.1 | 1008.8 | 687.9 |
| 7.1 to 8.1 | 15.7 | 116.9 | 289.1 | 474.7 | 688.4 | 457.4 |
| 8.1 to 9.2 | 9.1 | 65.9 | 167.8 | 298.6 | 395.9 | 251.3 |
| 9.2 to 10.2 | 9.6 | 67.3 | 168.4 | 297.0 | 427.6 | 231.6 |
| 10.2 to 11.2 | 7.1 | 47.8 | 126.6 | 217.6 | 301.3 | 155.7 |
| 11.2 to 12.2 | 8.8 | 62.4 | 164.0 | 277.5 | 417.9 | 198.5 |
| 12.2 to 13.2 | 5.1 | 37.4 | 94.6 | 168.9 | 263.4 | 117.9 |
| 13.2 to 14.2 | 5.7 | 46.4 | 117.5 | 209.8 | 310.7 | 141.9 |
| 14.2 to 15.3 | 6.2 | 54.0 | 131.5 | 239.7 | 354.5 | 151.5 |
| 15.3 to 16.3 | 5.8 | 45.6 | 119.2 | 204.0 | 300.5 | 125.2 |
| 16.3 to 17.3 | 5.9 | 44.3 | 108.8 | 183.1 | 288.2 | 108.2 |
| 17.3 to 18.3 | 4.3 | 28.1 | 63.7 | 108.7 | 169.2 | 61.4 |
| 18.3 to 19.3 | 2.9 | 18.8 | 50.3 | 88.5 | 124.2 | 47.3 |
| 20.4 to 21.4 | 1.8 | 17.0 | 44.0 | 74.3 | 108.7 | 43.0 |
| 21.4 to 22.4 | 2.2 | 10.9 | 28.6 | 49.2 | 81.8 | 30.9 |
| 22.4 to 23.4 | 1.8 | 11.9 | 28.4 | 51.4 | 78.4 | 28.5 |
| 23.4 to 24.4 | 1.9 | 7.5 | 22.1 | 40.8 | 58.4 | 21.4 |
| 24.4 to 25.4 | 2.0 | 14.8 | 38.4 | 67.5 | 104.1 | 36.0 |
| 25.4 to 26.5 | 1.6 | 11.7 | 30.6 | 54.4 | 81.4 | 27.8 |
| 26.5 to 27.5 | 0.9 | 4.2 | 10.1 | 23.6 | 32.4 | 10.6 |
| 28.5 to 29.5 | 0.1 | 0.5 | 2.8 | 3.1 | 5.1 | 2.0 |
| 29.5 to 30.5 | 3.8 | 20.1 | 53.2 | 100.8 | 155.0 | 53.2 |
| 30.5 to 31.5 | 2.4 | 12.6 | 31.4 | 56.7 | 91.7 | 29.9 |
| 31.5 to 32.6 | 0.1 | 1.1 | 4.4 | 5.1 | 11.0 | 3.3 |
| 32.6 to 33.6 | 1.8 | 7.4 | 20.5 | 43.0 | 54.9 | 16.6 |
| 33.6 to 34.6 | 0.3 | 1.4 | 6.4 | 9.7 | 16.5 | 4.9 |
| 34.6 to 35.6 | 2.1 | 8.5 | 21.5 | 42.6 | 57.7 | 19.0 |
| 37.7 to 38.7 | 4.0 | 16.0 | 42.7 | 86.4 | 109.3 | 33.8 |
| 38.7 to 39.7 | 0.6 | 2.0 | 6.4 | 12.9 | 21.8 | 5.4 |

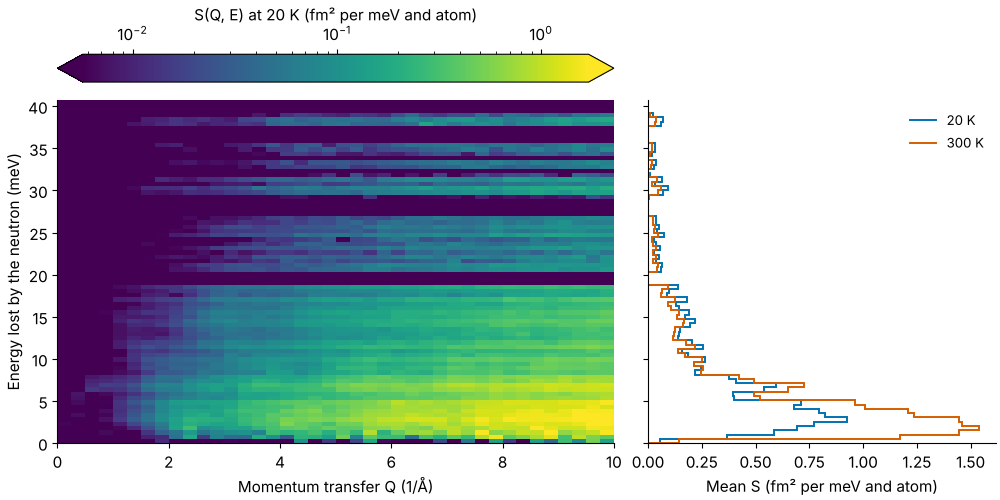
The coherent one-phonon scattering by a powder of ordering F2-121 at 20 K (left, on a logarithmic scale), and its mean over Q from 2 to 10 1/Å at two temperatures (right). The speckle comes from sampling 100 vectors in each shell of Q.

These are the peaks of the mean spectrum at 20 K. A peak is a bin, 0.51 meV wide, that stands over three combined standard errors above the dip between it and any higher one. The search starts after the first bin that lies wholly above 0.1 THz, and at most the ten highest are listed.

| Energy (meV) | THz | S (fm² per meV and atom) | Standard error of S over ten batches of directions |
| --- | --- | --- | --- |
| 2.8 | 0.68 | 0.9246 | ±0.0172 |
| 6.9 | 1.66 | 0.5959 | ±0.0080 |
| 8.9 | 2.15 | 0.2439 | ±0.0051 |
| 9.9 | 2.40 | 0.2656 | ±0.0050 |
| 11.4 | 2.77 | 0.2557 | ±0.0037 |
| 14.5 | 3.51 | 0.2163 | ±0.0030 |
| 15.5 | 3.75 | 0.1902 | ±0.0023 |
| 17.0 | 4.12 | 0.1827 | ±0.0028 |
| 18.6 | 4.49 | 0.1409 | ±0.0015 |
| 30.3 | 7.32 | 0.0935 | ±0.0039 |

## Ordering F2-1

The phonons are the learned potential's, from a supercell of 288 atoms. In each of 40 shells of Q, 0.25 1/Å thick, 100 vectors were drawn at random. The table gives S(Q, E) in thousandths of fm² per meV and atom, averaged over ranges of Q in 1/Å. Empty rows are skipped. Below the optical modes the scattering comes from few of the vectors, and is the least sure. Warming fills the low modes, but its thermal factor also weakens every one-phonon line, so the warm spectrum can lie under the cold one at high energies.

| Energy (meV) | 20 K, Q 0 to 2 | 20 K, Q 2 to 4 | 20 K, Q 4 to 6 | 20 K, Q 6 to 8 | 20 K, Q 8 to 10 | 300 K, Q 2 to 10 |
| --- | --- | --- | --- | --- | --- | --- |
| 0.0 to 1.0 | 2.6 | 44.8 | 121.8 | 230.5 | 417.0 | 626.5 |
| 1.0 to 2.1 | 10.2 | 149.1 | 413.2 | 778.0 | 1176.8 | 1508.8 |
| 2.1 to 3.1 | 25.1 | 244.5 | 651.0 | 1160.5 | 1644.2 | 1537.6 |
| 3.1 to 4.2 | 20.7 | 209.8 | 512.7 | 885.2 | 1354.1 | 1146.2 |
| 4.2 to 5.2 | 19.6 | 175.8 | 441.4 | 815.9 | 1198.0 | 929.6 |
| 5.2 to 6.3 | 13.9 | 107.2 | 273.7 | 495.6 | 703.3 | 499.9 |
| 6.3 to 7.3 | 22.1 | 158.6 | 393.9 | 678.4 | 976.5 | 678.8 |
| 7.3 to 8.3 | 14.5 | 107.3 | 270.6 | 450.1 | 650.4 | 429.3 |
| 8.3 to 9.4 | 8.2 | 61.9 | 155.0 | 265.6 | 375.8 | 231.7 |
| 9.4 to 10.4 | 11.2 | 75.0 | 190.8 | 335.4 | 462.9 | 262.2 |
| 10.4 to 11.5 | 6.4 | 44.5 | 117.5 | 199.6 | 297.4 | 148.2 |
| 11.5 to 12.5 | 8.5 | 56.4 | 147.2 | 257.8 | 378.5 | 185.2 |
| 12.5 to 13.5 | 3.9 | 27.3 | 68.1 | 116.9 | 184.2 | 80.9 |
| 13.5 to 14.6 | 4.5 | 41.2 | 100.8 | 184.2 | 281.4 | 125.9 |
| 14.6 to 15.6 | 7.4 | 67.3 | 173.1 | 291.3 | 431.3 | 192.9 |
| 15.6 to 16.7 | 5.0 | 42.8 | 99.0 | 177.3 | 264.0 | 111.2 |
| 16.7 to 17.7 | 10.4 | 74.8 | 191.7 | 324.2 | 483.8 | 197.9 |
| 17.7 to 18.8 | 2.5 | 17.8 | 46.1 | 79.3 | 125.0 | 46.9 |
| 18.8 to 19.8 | 0.6 | 3.7 | 9.9 | 17.3 | 20.1 | 9.6 |
| 19.8 to 20.8 | 0.2 | 0.8 | 1.8 | 3.3 | 6.5 | 2.0 |
| 20.8 to 21.9 | 3.6 | 17.1 | 47.9 | 81.2 | 128.0 | 49.2 |
| 21.9 to 22.9 | 0.8 | 3.7 | 8.2 | 18.4 | 21.5 | 9.8 |
| 24.0 to 25.0 | 2.9 | 12.1 | 34.1 | 65.7 | 101.6 | 34.5 |
| 26.1 to 27.1 | 2.7 | 11.9 | 30.6 | 65.2 | 92.5 | 30.4 |
| 27.1 to 28.1 | 0.0 | 0.0 | 0.1 | 0.1 | 0.0 | 0.0 |
| 28.1 to 29.2 | 0.1 | 0.6 | 2.1 | 2.3 | 5.9 | 1.8 |
| 29.2 to 30.2 | 4.4 | 22.8 | 65.4 | 114.7 | 177.9 | 64.1 |
| 30.2 to 31.3 | 6.5 | 42.1 | 103.9 | 192.4 | 288.0 | 92.4 |
| 31.3 to 32.3 | 0.0 | 0.3 | 0.3 | 1.2 | 1.7 | 0.5 |
| 38.6 to 39.6 | 0.9 | 2.2 | 6.0 | 12.9 | 14.5 | 4.8 |
| 39.6 to 40.6 | 3.9 | 13.9 | 39.6 | 86.7 | 115.5 | 33.3 |

These are the peaks of the mean spectrum at 20 K. A peak is a bin, 0.52 meV wide, that stands over three combined standard errors above the dip between it and any higher one. The search starts after the first bin that lies wholly above 0.1 THz, and at most the ten highest are listed.

| Energy (meV) | THz | S (fm² per meV and atom) | Standard error of S over ten batches of directions |
| --- | --- | --- | --- |
| 2.9 | 0.69 | 1.0319 | ±0.0171 |
| 4.4 | 1.07 | 0.6954 | ±0.0098 |
| 6.5 | 1.58 | 0.5911 | ±0.0054 |
| 9.6 | 2.33 | 0.2914 | ±0.0061 |
| 11.7 | 2.84 | 0.2386 | ±0.0045 |
| 13.8 | 3.34 | 0.1687 | ±0.0022 |
| 15.4 | 3.72 | 0.3482 | ±0.0046 |
| 17.5 | 4.22 | 0.3132 | ±0.0068 |
| 29.4 | 7.12 | 0.1384 | ±0.0028 |
| 31.0 | 7.50 | 0.2593 | ±0.0037 |

## Ordering F2-580

The phonons are the learned potential's, from a supercell of 288 atoms. In each of 40 shells of Q, 0.25 1/Å thick, 100 vectors were drawn at random. The table gives S(Q, E) in thousandths of fm² per meV and atom, averaged over ranges of Q in 1/Å. Empty rows are skipped. Below the optical modes the scattering comes from few of the vectors, and is the least sure. Warming fills the low modes, but its thermal factor also weakens every one-phonon line, so the warm spectrum can lie under the cold one at high energies.

| Energy (meV) | 20 K, Q 0 to 2 | 20 K, Q 2 to 4 | 20 K, Q 4 to 6 | 20 K, Q 6 to 8 | 20 K, Q 8 to 10 | 300 K, Q 2 to 10 |
| --- | --- | --- | --- | --- | --- | --- |
| 0.0 to 1.0 | 3.6 | 43.4 | 128.9 | 225.5 | 295.7 | 603.0 |
| 1.0 to 2.0 | 9.7 | 137.2 | 365.6 | 693.5 | 911.6 | 1339.0 |
| 2.0 to 3.0 | 22.2 | 232.6 | 578.8 | 1059.4 | 1547.5 | 1518.8 |
| 3.0 to 4.0 | 23.5 | 219.8 | 551.9 | 1023.3 | 1472.2 | 1271.7 |
| 4.0 to 5.0 | 21.6 | 197.8 | 479.4 | 885.7 | 1329.4 | 1026.4 |
| 5.0 to 6.0 | 14.6 | 121.4 | 292.1 | 505.6 | 760.2 | 551.4 |
| 6.0 to 7.0 | 22.5 | 156.6 | 400.3 | 688.5 | 1026.7 | 691.7 |
| 7.0 to 8.0 | 16.5 | 117.7 | 296.9 | 496.5 | 729.3 | 486.9 |
| 8.0 to 9.0 | 9.2 | 70.3 | 176.7 | 297.8 | 429.5 | 270.3 |
| 9.0 to 10.0 | 9.4 | 67.7 | 168.5 | 287.8 | 415.4 | 238.0 |
| 10.0 to 11.0 | 6.2 | 39.0 | 98.3 | 185.1 | 270.6 | 133.8 |
| 11.0 to 12.0 | 9.8 | 65.5 | 174.3 | 299.6 | 428.5 | 208.3 |
| 12.0 to 13.0 | 5.8 | 41.9 | 109.3 | 200.0 | 273.2 | 134.9 |
| 13.0 to 14.0 | 4.6 | 37.8 | 99.5 | 173.0 | 257.7 | 119.5 |
| 14.0 to 15.0 | 5.5 | 49.6 | 127.8 | 218.8 | 317.7 | 146.5 |
| 15.0 to 16.0 | 5.7 | 46.8 | 118.2 | 211.8 | 310.2 | 126.1 |
| 16.0 to 17.0 | 6.2 | 46.1 | 118.3 | 203.8 | 294.5 | 121.0 |
| 17.0 to 18.0 | 4.4 | 32.6 | 81.9 | 147.5 | 214.8 | 81.7 |
| 18.0 to 19.0 | 4.0 | 30.5 | 74.3 | 128.8 | 189.2 | 74.9 |
| 19.0 to 20.0 | 2.4 | 14.4 | 35.5 | 59.7 | 88.6 | 34.0 |
| 21.0 to 22.0 | 1.0 | 5.6 | 14.3 | 25.5 | 42.9 | 15.3 |
| 22.0 to 23.0 | 1.8 | 10.9 | 28.3 | 49.9 | 80.6 | 28.8 |
| 23.0 to 24.0 | 2.6 | 17.8 | 41.9 | 79.9 | 118.2 | 44.2 |
| 24.0 to 25.0 | 2.0 | 9.1 | 25.8 | 47.9 | 64.5 | 24.1 |
| 25.0 to 26.0 | 1.4 | 11.2 | 27.3 | 46.2 | 78.9 | 26.1 |
| 26.0 to 27.0 | 1.4 | 5.2 | 16.3 | 27.8 | 46.5 | 14.9 |
| 27.0 to 28.0 | 0.1 | 0.5 | 1.6 | 1.7 | 2.5 | 1.0 |
| 28.0 to 29.0 | 2.2 | 8.5 | 25.5 | 46.9 | 59.4 | 21.8 |
| 29.0 to 30.0 | 1.1 | 7.0 | 16.0 | 28.5 | 53.4 | 16.9 |
| 30.0 to 31.0 | 3.5 | 20.2 | 50.6 | 95.7 | 135.5 | 49.1 |
| 31.0 to 32.0 | 1.7 | 9.0 | 23.1 | 50.9 | 73.0 | 24.3 |
| 32.0 to 33.0 | 2.3 | 8.6 | 27.7 | 48.5 | 75.1 | 21.8 |
| 33.0 to 34.0 | 1.7 | 8.9 | 23.2 | 45.6 | 68.9 | 22.4 |
| 34.0 to 35.0 | 0.4 | 2.5 | 6.2 | 9.1 | 17.3 | 5.2 |
| 35.0 to 36.0 | 2.1 | 8.2 | 21.0 | 41.7 | 55.7 | 18.6 |
| 38.0 to 39.0 | 2.2 | 8.4 | 25.8 | 49.0 | 69.6 | 20.7 |

These are the peaks of the mean spectrum at 20 K. A peak is a bin, 0.50 meV wide, that stands over three combined standard errors above the dip between it and any higher one. The search starts after the first bin that lies wholly above 0.1 THz, and at most the ten highest are listed.

| Energy (meV) | THz | S (fm² per meV and atom) | Standard error of S over ten batches of directions |
| --- | --- | --- | --- |
| 2.8 | 0.67 | 0.9260 | ±0.0114 |
| 6.8 | 1.63 | 0.6074 | ±0.0092 |
| 9.3 | 2.24 | 0.2758 | ±0.0024 |
| 11.3 | 2.72 | 0.2573 | ±0.0026 |
| 14.3 | 3.45 | 0.1908 | ±0.0033 |
| 15.8 | 3.81 | 0.2078 | ±0.0026 |
| 16.8 | 4.05 | 0.1815 | ±0.0025 |
| 18.8 | 4.54 | 0.1613 | ±0.0021 |
| 23.8 | 5.75 | 0.0989 | ±0.0014 |
| 30.3 | 7.32 | 0.1056 | ±0.0038 |

## Limits

As a test, six supercells were drawn from the harmonic phonons' own distribution of displacements, with zero-point motion. This is the rms force that the harmonic constants miss in them, as a share of the whole, at the first of 100, 300 and 600 K where it passes 40%. A large share need not shift an element's mean frequency much.

| T (K) | All atoms of ordering F2-121 | Cl | Sc | Fe | Br | Tl |
| --- | --- | --- | --- | --- | --- | --- |
| 300 | 42% | 32% | 31% | 46% | 41% | 50% |

| T (K) | All atoms of ordering F2-1 | Cl | Sc | Fe | Br | Tl |
| --- | --- | --- | --- | --- | --- | --- |
| 300 | 40% | 32% | 28% | 35% | 39% | 49% |
| 600 | 57% | 41% | 37% | 50% | 57% | 66% |

| T (K) | All atoms of ordering F2-580 | Cl | Sc | Fe | Br | Tl |
| --- | --- | --- | --- | --- | --- | --- |
| 300 | 38% | 33% | 30% | 38% | 37% | 46% |
| 600 | 57% | 48% | 37% | 50% | 56% | 66% |

The bars cover the sampling alone. Incoherent scattering, absorption, scattering by several phonons and the modes' widths are left out, as is which Q and E an instrument can reach. In ordering F2-121 42% of the rms force at 300 K isn't harmonic, so its values at that temperature and above are rough. In ordering F2-1 57% of the rms force at 600 K isn't harmonic, so its values at that temperature and above are rough. For Tl in ordering F2-1 49% of the rms force isn't harmonic at 300 K, so that element's motion is rough from there. In ordering F2-580 57% of the rms force at 600 K isn't harmonic, so its values at that temperature and above are rough. For Tl in ordering F2-580 46% of the rms force isn't harmonic at 300 K, so that element's motion is rough from there. No separate long-range electric term is added to the phonons, so the splitting of longitudinal from transverse optical modes is missing at Γ and rough near it. The potential has no spins, and magnetic scattering is left out.
